# Raman spectrum: Sr5Ge2Cl2, polymorph S1

The nominal charges in Sr5Ge2Cl2 are Sr +2, Ge -4 and Cl -1.

The state of this polymorph that was run is S3.

## The Raman tensors

A vibration scatters light if it changes the polarisability. The modes are from r²SCAN+rVV10. Each allowed mode was frozen in, by 0.03 Å for the atom that moves most and in both senses, and ε∞ was calculated for both in r²SCAN, in our DFT code, on a mesh of 4×3×2 k-points. That was only the starting mesh: at a gap of 0.40 eV our DFT code was left to choose the final one, which needn't settle ε∞ itself, and a finer start needn't end on a finer mesh. The slope of the polarisability is V/4π times that of ε∞, and was averaged over the symmetry. This took the place of third-order perturbation theory, which wasn't run for this cell.

Our DFT code returned these values of ε∞, as xx, yy, zz, yz, xz and xy, with the normal coordinate Q in Å √amu:

| cm⁻¹ | Symmetry | Q | At +Q | At −Q |
| --- | --- | --- | --- | --- |
| 32.9 | B2g | 1.0114 | 11.915550 9.908420 8.290179 -0.000438 0.003201 0.000000 | 11.915426 9.909336 8.290526 0.000790 0.003200 -0.000001 |
| 33.9 | B3g | 1.0223 | 11.916140 9.908968 8.290964 0.000000 -0.021407 0.000000 | 11.915188 9.909176 8.290462 0.000000 0.026972 0.000000 |
| 49.8 | B3g | 1.0742 | 11.914644 9.908383 8.290008 0.000000 -0.011401 0.000000 | 11.914147 9.908744 8.289894 0.000000 0.017359 0.000000 |
| 60.5 | B1g | 1.1096 | 12.208213 9.958660 8.283520 0.000051 0.003465 0.058060 | 12.208870 9.958205 8.283224 -0.000051 0.003466 -0.057632 |
| 60.5 | B2g | 1.2963 | 11.919307 9.913095 8.291853 0.008576 0.003203 -0.000008 | 11.919575 9.912820 8.292033 -0.007773 0.003203 0.000007 |
| 61.6 | Ag | 1.0098 | 12.248106 9.980951 8.294848 0.000000 0.003490 0.000000 | 12.173504 9.935410 8.270632 0.000000 0.003446 0.000000 |
| 71.4 | Ag | 0.7932 | 12.214612 9.974234 8.293245 0.000000 0.003462 0.000000 | 12.203906 9.944343 8.273499 0.000000 0.003470 0.000000 |
| 72.5 | B1g | 0.9571 | 12.213713 9.959770 8.283966 -0.000033 0.003470 -0.036834 | 12.214734 9.960463 8.285184 0.000032 0.003469 0.035948 |
| 73.0 | B2g | 0.9675 | 11.920194 9.910303 8.290801 -0.017828 0.003204 0.000016 | 11.919408 9.911001 8.290667 0.018219 0.003204 -0.000016 |
| 75.0 | B3g | 0.7887 | 11.916747 9.912017 8.289208 0.000000 -0.010228 0.000000 | 11.915891 9.910839 8.288929 0.000000 0.016117 0.000000 |
| 75.7 | B1g | 1.0120 | 12.213725 9.963168 8.283577 -0.000026 0.003470 -0.029125 | 12.215423 9.964356 8.283482 0.000026 0.003472 0.029394 |
| 77.2 | B3g | 1.2721 | 11.913435 9.910713 8.290446 0.000000 -0.026982 0.000000 | 11.913110 9.910741 8.290705 0.000000 0.032830 0.000000 |
| 82.1 | B3g | 1.0605 | 11.923160 9.913232 8.291369 0.000000 0.032095 0.000000 | 11.923916 9.913734 8.291046 0.000000 -0.026405 0.000000 |
| 83.3 | B2g | 1.0079 | 11.921288 9.914491 8.294983 -0.014725 0.003202 0.000013 | 11.922314 9.914220 8.295870 0.015391 0.003202 -0.000014 |
| 87.6 | Ag | 0.7642 | 12.276143 9.980193 8.294605 0.000000 0.003515 0.000000 | 12.154777 9.942629 8.273024 0.000000 0.003427 0.000000 |
| 91.4 | B1g | 0.8570 | 12.217398 9.961236 8.284125 -0.000046 0.003473 -0.052372 | 12.214841 9.959263 8.283035 0.000047 0.003471 0.052700 |
| 91.8 | B3g | 1.0773 | 11.930705 9.913405 8.294490 0.000000 -0.095759 0.000000 | 11.931586 9.914300 8.295515 0.000000 0.101222 0.000000 |
| 93.6 | B3g | 0.9425 | 11.916650 9.911203 8.289857 0.000000 -0.013524 0.000000 | 11.918122 9.912099 8.290539 0.000000 0.019206 0.000000 |
| 93.9 | B2g | 1.0326 | 11.922360 9.914930 8.296417 0.014865 0.003201 -0.000013 | 11.922213 9.916055 8.296654 -0.014442 0.003201 0.000013 |
| 94.2 | Ag | 1.1036 | 12.026843 9.889778 8.186286 0.000000 0.003391 0.000000 | 12.427774 10.045470 8.388800 0.000000 0.003566 0.000000 |
| 101.3 | B3g | 0.7758 | 11.912935 9.912766 8.289722 0.000000 -0.012921 0.000000 | 11.912915 9.913208 8.289993 0.000000 0.019302 0.000000 |
| 102.0 | B2g | 0.8194 | 11.913614 9.912915 8.289985 0.010030 0.003199 -0.000009 | 11.913155 9.913575 8.290542 -0.009309 0.003198 0.000008 |
| 104.7 | B1g | 1.1093 | 12.227384 9.966959 8.288075 -0.000010 0.003478 -0.011468 | 12.226899 9.967728 8.288889 0.000011 0.003477 0.012199 |
| 105.0 | B2g | 0.6703 | 11.916908 9.912541 8.290200 -0.014667 0.003202 0.000013 | 11.916196 9.911600 8.289967 0.014950 0.003202 -0.000013 |
| 107.7 | Ag | 1.0992 | 12.246296 9.978276 8.347198 0.000000 0.003443 0.000000 | 12.201947 9.947679 8.225032 0.000000 0.003511 0.000000 |
| 110.4 | B1g | 1.2070 | 12.235104 9.968776 8.287379 0.000122 0.003485 0.138156 | 12.236124 9.968620 8.288564 -0.000121 0.003485 -0.137235 |
| 115.2 | B1g | 0.6171 | 12.211244 9.960259 8.283195 0.000046 0.003468 0.052027 | 12.212675 9.960626 8.282548 -0.000046 0.003470 -0.051891 |
| 119.2 | B2g | 1.1230 | 11.930416 9.914604 8.295570 0.012358 0.003209 -0.000011 | 11.929971 9.912834 8.294571 -0.012047 0.003210 0.000011 |
| 120.4 | B3g | 1.0018 | 11.918474 9.911021 8.291164 0.000000 -0.094626 0.000000 | 11.917545 9.910393 8.291821 0.000000 0.100314 0.000000 |
| 123.3 | Ag | 0.8952 | 12.058946 9.946180 8.304069 0.000000 0.003315 0.000000 | 12.399555 9.977031 8.270071 0.000000 0.003646 0.000000 |
| 124.5 | B1g | 0.9046 | 12.222295 9.960390 8.285720 -0.000022 0.003476 -0.025411 | 12.222372 9.960459 8.285048 0.000022 0.003476 0.025460 |
| 129.1 | Ag | 0.7271 | 12.158435 10.035958 8.404660 0.000000 0.003314 0.000000 | 12.285302 9.898206 8.172261 0.000000 0.003631 0.000000 |
| 129.5 | B2g | 0.9688 | 11.914820 9.916362 8.290238 0.020152 0.003200 -0.000018 | 11.913743 9.914501 8.289386 -0.019962 0.003200 0.000018 |
| 131.0 | B1g | 1.1069 | 12.228283 9.977274 8.292919 0.000023 0.003475 0.025720 | 12.229735 9.977748 8.293952 -0.000022 0.003475 -0.025415 |
| 131.8 | B3g | 0.9344 | 11.920091 9.916419 8.293661 0.000000 0.047171 0.000000 | 11.920370 9.916771 8.294564 0.000000 -0.041837 0.000000 |
| 133.5 | B3g | 1.1068 | 11.919108 9.916252 8.290112 0.000000 0.008497 0.000000 | 11.918065 9.916349 8.290617 0.000000 -0.003035 0.000000 |
| 136.2 | Ag | 0.8939 | 12.233152 10.004547 8.364357 0.000000 0.003416 0.000000 | 12.191907 9.925681 8.205788 0.000000 0.003519 0.000000 |
| 136.3 | B2g | 1.0166 | 11.930021 9.920460 8.295343 0.008013 0.003209 -0.000007 | 11.929937 9.921010 8.296227 -0.007596 0.003208 0.000007 |
| 137.7 | Ag | 0.7874 | 11.916510 9.873332 8.213809 0.000000 0.003269 0.000000 | 12.530106 10.056083 8.363595 0.000000 0.003679 0.000000 |
| 138.1 | B2g | 0.9424 | 11.923663 9.914958 8.294951 -0.030072 0.003204 0.000027 | 11.925291 9.915315 8.295242 0.030581 0.003205 -0.000027 |
| 141.6 | B3g | 0.6671 | 11.916988 9.910597 8.288314 0.000000 0.021360 0.000000 | 11.918235 9.910774 8.288937 0.000000 -0.015787 0.000000 |
| 147.3 | B1g | 1.0223 | 12.227341 9.964082 8.284041 0.000077 0.003482 0.087418 | 12.226672 9.962823 8.283456 -0.000077 0.003482 -0.087047 |
| 148.8 | Ag | 0.8775 | 12.083210 9.859355 8.153445 0.000000 0.003470 0.000000 | 12.340796 10.065007 8.419399 0.000000 0.003462 0.000000 |
| 153.4 | B2g | 0.5334 | 11.918520 9.913432 8.292289 0.004983 0.003202 -0.000004 | 11.919018 9.914214 8.291691 -0.004148 0.003203 0.000004 |
| 153.8 | B3g | 1.0546 | 11.916208 9.910544 8.291826 0.000000 0.030565 0.000000 | 11.916023 9.910144 8.291662 0.000000 -0.024956 0.000000 |
| 159.4 | B1g | 0.9948 | 12.211470 9.963937 8.287964 0.000007 0.003464 0.008434 | 12.212436 9.964572 8.287892 -0.000007 0.003465 -0.008104 |
| 162.9 | B3g | 0.8813 | 11.942013 9.923943 8.302692 0.000000 0.013019 0.000000 | 11.940336 9.922635 8.301242 0.000000 -0.006984 0.000000 |
| 165.2 | B1g | 0.5415 | 12.212656 9.959646 8.281211 0.000010 0.003471 0.011198 | 12.211452 9.959842 8.281422 -0.000010 0.003470 -0.010814 |
| 170.6 | Ag | 0.6539 | 11.921032 9.865652 8.139362 0.000000 0.003339 0.000000 | 12.524299 10.063193 8.435480 0.000000 0.003610 0.000000 |
| 170.9 | B3g | 0.8250 | 11.922999 9.912870 8.293184 0.000000 -0.007815 0.000000 | 11.921655 9.912166 8.293524 0.000000 0.013392 0.000000 |
| 171.2 | B2g | 1.2077 | 11.929806 9.920894 8.293569 -0.054268 0.003210 0.000048 | 11.928806 9.921019 8.294427 0.054612 0.003209 -0.000048 |
| 189.3 | B2g | 0.5518 | 11.919984 9.916641 8.293075 -0.006157 0.003202 0.000005 | 11.920989 9.916576 8.292297 0.006485 0.003204 -0.000006 |
| 194.0 | Ag | 0.5289 | 12.255224 9.953641 8.274792 0.000000 0.003514 0.000000 | 12.167788 9.967166 8.290816 0.000000 0.003423 0.000000 |
| 201.1 | B1g | 0.6615 | 12.265932 9.985359 8.319673 0.000050 0.003484 0.057010 | 12.265736 9.987061 8.319993 -0.000050 0.003484 -0.057078 |

The mean of a mode's two senses misses the relaxed cell's ε∞ by up to 0.304, mostly because these runs sample the k-points differently. What the two senses share cancels in their difference.

So the Raman tensors, in Å²/√amu, are as follows, with one for each partner of a degenerate mode.

| cm⁻¹ | Symmetry | xx | yy | zz | yz | xz | xy |
| --- | --- | --- | --- | --- | --- | --- | --- |
| 32.9 | B2g | 0.000 | 0.000 | 0.000 | -0.054 | 0.000 | 0.000 |
| 33.9 | B3g | 0.004 | 0.000 | -0.004 | 0.000 | -2.098 | 0.000 |
| 49.8 | B3g | 0.002 | 0.000 | -0.002 | 0.000 | -1.187 | 0.000 |
| 60.5 | B1g | 0.000 | 0.000 | 0.000 | 0.004 | 0.000 | 4.622 |
| 60.5 | B2g | 0.000 | 0.000 | 0.000 | 0.559 | 0.000 | 0.000 |
| 61.6 | Ag | 3.275 | 1.999 | 1.063 | 0.000 | 0.002 | 0.000 |
| 71.4 | Ag | 0.598 | 1.671 | 1.104 | 0.000 | 0.000 | 0.000 |
| 72.5 | B1g | 0.000 | 0.000 | 0.000 | -0.003 | 0.000 | -3.371 |
| 73.0 | B2g | 0.000 | 0.000 | 0.000 | -1.652 | 0.000 | 0.001 |
| 75.0 | B3g | 0.003 | 0.000 | -0.003 | 0.000 | -1.481 | 0.000 |
| 75.7 | B1g | 0.000 | 0.000 | 0.000 | -0.002 | 0.000 | -2.563 |
| 77.2 | B3g | 0.004 | 0.000 | -0.004 | 0.000 | -2.084 | 0.000 |
| 82.1 | B3g | -0.004 | 0.000 | 0.004 | 0.000 | 2.445 | 0.000 |
| 83.3 | B2g | 0.000 | 0.000 | 0.000 | -1.325 | 0.000 | 0.001 |
| 87.6 | Ag | 7.041 | 2.179 | 1.252 | 0.000 | 0.005 | 0.000 |
| 91.4 | B1g | 0.000 | 0.000 | 0.000 | -0.005 | 0.000 | -5.435 |
| 91.8 | B3g | 0.014 | 0.000 | -0.014 | 0.000 | -8.106 | 0.000 |
| 93.6 | B3g | 0.003 | 0.000 | -0.003 | 0.000 | -1.539 | 0.000 |
| 93.9 | B2g | 0.000 | 0.000 | 0.000 | 1.258 | 0.000 | -0.001 |
| 94.2 | Ag | -16.106 | -6.254 | -8.135 | 0.000 | -0.007 | 0.000 |
| 101.3 | B3g | 0.003 | 0.000 | -0.003 | 0.000 | -1.841 | 0.000 |
| 102.0 | B2g | 0.000 | 0.000 | 0.000 | 1.046 | 0.000 | -0.001 |
| 104.7 | B1g | 0.000 | 0.000 | 0.000 | -0.001 | 0.000 | -0.946 |
| 105.0 | B2g | 0.000 | 0.000 | 0.000 | -1.959 | 0.000 | 0.002 |
| 107.7 | Ag | 1.789 | 1.234 | 4.927 | 0.000 | -0.003 | 0.000 |
| 110.4 | B1g | 0.000 | 0.000 | 0.000 | 0.009 | 0.000 | 10.114 |
| 115.2 | B1g | 0.000 | 0.000 | 0.000 | 0.007 | 0.000 | 7.466 |
| 119.2 | B2g | 0.000 | 0.000 | 0.000 | 0.963 | 0.000 | -0.001 |
| 120.4 | B3g | 0.015 | 0.000 | -0.015 | 0.000 | -8.626 | 0.000 |
| 123.3 | Ag | -16.866 | -1.528 | 1.684 | 0.000 | -0.016 | 0.000 |
| 124.5 | B1g | 0.000 | 0.000 | 0.000 | -0.002 | 0.000 | -2.493 |
| 129.1 | Ag | -7.735 | 8.398 | 14.169 | 0.000 | -0.019 | 0.000 |
| 129.5 | B2g | 0.000 | 0.000 | 0.000 | 1.836 | 0.000 | -0.002 |
| 131.0 | B1g | 0.000 | 0.000 | 0.000 | 0.002 | 0.000 | 2.048 |
| 131.8 | B3g | -0.007 | 0.000 | 0.007 | 0.000 | 4.223 | 0.000 |
| 133.5 | B3g | -0.001 | 0.000 | 0.001 | 0.000 | 0.462 | 0.000 |
| 136.2 | Ag | 2.046 | 3.911 | 7.864 | 0.000 | -0.005 | 0.000 |
| 136.3 | B2g | 0.000 | 0.000 | 0.000 | 0.681 | 0.000 | -0.001 |
| 137.7 | Ag | -34.544 | -10.289 | -8.433 | 0.000 | -0.023 | 0.000 |
| 138.1 | B2g | 0.000 | 0.000 | 0.000 | -2.853 | 0.000 | 0.003 |
| 141.6 | B3g | -0.004 | 0.000 | 0.004 | 0.000 | 2.469 | 0.000 |
| 147.3 | B1g | 0.000 | 0.000 | 0.000 | 0.007 | 0.000 | 7.566 |
| 148.8 | Ag | -13.013 | -10.390 | -13.436 | 0.000 | 0.000 | 0.000 |
| 153.4 | B2g | 0.000 | 0.000 | 0.000 | 0.759 | 0.000 | -0.001 |
| 153.8 | B3g | -0.004 | 0.000 | 0.004 | 0.000 | 2.334 | 0.000 |
| 159.4 | B1g | 0.000 | 0.000 | 0.000 | 0.001 | 0.000 | 0.737 |
| 162.9 | B3g | -0.002 | 0.000 | 0.002 | 0.000 | 1.006 | 0.000 |
| 165.2 | B1g | 0.000 | 0.000 | 0.000 | 0.002 | 0.000 | 1.802 |
| 170.6 | Ag | -40.900 | -13.393 | -20.076 | 0.000 | -0.018 | 0.000 |
| 170.9 | B3g | 0.002 | 0.000 | -0.002 | 0.000 | -1.140 | 0.000 |
| 171.2 | B2g | 0.000 | 0.000 | 0.000 | -3.997 | 0.000 | 0.004 |
| 189.3 | B2g | 0.000 | 0.000 | 0.000 | -1.016 | 0.000 | 0.001 |
| 194.0 | Ag | 7.329 | -1.134 | -1.343 | 0.000 | 0.008 | 0.000 |
| 201.1 | B1g | 0.000 | 0.000 | 0.000 | 0.007 | 0.000 | 7.646 |

## The lines of a powder

A powder sees only a tensor's mean a and its anisotropy γ, summed in squares over any partners. The activity, here for each primitive cell, is 45a² + 7γ², and the depolarisation ratio is 3γ²/(45a² + 4γ²), which is 0.75 unless the mode keeps the whole symmetry. For the strongest line, at 171 cm⁻¹ (Ag), a² = 614.5138 and γ² = 617.4642 Å⁴/amu, so 45a² + 7γ² = 31975.37. A line's area is the activity times (ν₀ − ν)⁴ (n + 1)/ν, where ν₀ is the laser's 18,797 cm⁻¹ and n is the mode's occupation, here 0.789 at 300 K. As the share of the light that is sent straight back, this line's is 21149 × 10⁻⁹ per cm and steradian.

| cm⁻¹ | Symmetry | a² | γ² | Activity (Å⁴/amu) | Depolarisation | Area (strongest = 100) | Kinetic energy and motion |
| --- | --- | --- | --- | --- | --- | --- | --- |
| 32.9 | B2g | 0 | 0.0087 | 0.0608 | 0.75 | 0.0 | Sr 94% |
| 33.9 | B3g | 0 | 13.2 | 92.4 | 0.75 | 5.6 | Sr 94% |
| 49.8 | B3g | 0 | 4.23 | 29.6 | 0.75 | 0.9 | Sr 85% |
| 60.5 | B1g | 0 | 64.1 | 449 | 0.75 | 9.0 | Sr 86% |
| 60.5 | B2g | 0 | 0.938 | 6.56 | 0.75 | 0.1 | Sr 84% |
| 61.6 | Ag | 4.46 | 3.70 | 227 | 0.05 | 4.4 | Sr 95% |
| 71.4 | Ag | 1.26 | 0.863 | 62.9 | 0.04 | 0.9 | Sr 93% |
| 72.5 | B1g | 0 | 34.1 | 239 | 0.75 | 3.4 | Sr 91% |
| 73.0 | B2g | 0 | 8.18 | 57.3 | 0.75 | 0.8 | Sr 82% |
| 75.0 | B3g | 0 | 6.58 | 46.0 | 0.75 | 0.6 | Sr 49%, Cl 41% |
| 75.7 | B1g | 0 | 19.7 | 138 | 0.75 | 1.8 | Sr 73%, Cl 17% |
| 77.2 | B3g | 0 | 13.0 | 91.2 | 0.75 | 1.2 | Sr 69%, Cl 16%, Ge 16% |
| 82.1 | B3g | 0 | 17.9 | 126 | 0.75 | 1.4 | Sr 63%, Ge 26% |
| 83.3 | B2g | 0 | 5.26 | 36.8 | 0.75 | 0.4 | Sr 61%, Ge 24% |
| 87.6 | Ag | 12.2 | 29.0 | 751 | 0.13 | 7.6 | Sr 87% |
| 91.4 | B1g | 0 | 88.6 | 620 | 0.75 | 5.8 | Sr 57%, Ge 40% |
| 91.8 | B3g | 0 | 197 | 1380 | 0.75 | 12.8 | Sr 53%, Ge 45% |
| 93.6 | B3g | 0 | 7.11 | 49.8 | 0.75 | 0.4 | Sr 90% |
| 93.9 | B2g | 0 | 4.75 | 33.2 | 0.75 | 0.3 | Sr 74%, Ge 24% |
| 94.2 | Ag | 103 | 82.1 | 5224 | 0.05 | 46.3 | Sr 75% |
| 101.3 | B3g | 0 | 10.2 | 71.2 | 0.75 | 0.6 | Sr 56%, Cl 42%; stretches Sr–Cl |
| 102.0 | B2g | 0 | 3.28 | 23.0 | 0.75 | 0.2 | Sr 86%; stretches Sr–Ge |
| 104.7 | B1g | 0 | 2.68 | 18.8 | 0.75 | 0.1 | Sr 81% |
| 105.0 | B2g | 0 | 11.5 | 80.6 | 0.75 | 0.6 | Cl 57%, Sr 35%; stretches Sr–Cl |
| 107.7 | Ag | 7.02 | 11.9 | 399 | 0.10 | 2.8 | Sr 73%, Ge 20% |
| 110.4 | B1g | 0 | 307 | 2148 | 0.75 | 14.3 | Sr 68%, Ge 25% |
| 115.2 | B1g | 0 | 167 | 1170 | 0.75 | 7.2 | Cl 67%, Sr 28%; stretches Sr–Cl |
| 119.2 | B2g | 0 | 2.78 | 19.5 | 0.75 | 0.1 | Sr 57%, Ge 36% |
| 120.4 | B3g | 0 | 223 | 1563 | 0.75 | 8.9 | Sr 57%, Ge 40%; stretches Sr–Ge |
| 123.3 | Ag | 31.0 | 295 | 3460 | 0.34 | 19.0 | Ge 65%, Sr 32%; stretches Sr–Ge |
| 124.5 | B1g | 0 | 18.6 | 131 | 0.75 | 0.7 | Ge 64%, Sr 25%; stretches Sr–Ge |
| 129.1 | Ag | 24.4 | 387 | 3807 | 0.44 | 19.2 | Cl 48%, Ge 29%, Sr 23%; stretches Sr–Cl and Sr–Ge |
| 129.5 | B2g | 0 | 10.1 | 70.8 | 0.75 | 0.4 | Ge 52%, Sr 46%; stretches Sr–Ge |
| 131.0 | B1g | 0 | 12.6 | 88.1 | 0.75 | 0.4 | Sr 56%, Ge 36% |
| 131.8 | B3g | 0 | 53.5 | 374 | 0.75 | 1.8 | Sr 73%, Cl 16%; stretches Sr–Ge |
| 133.5 | B3g | 0 | 0.640 | 4.48 | 0.75 | 0.0 | Sr 49%, Ge 43% |
| 136.2 | Ag | 21.2 | 26.5 | 1140 | 0.07 | 5.2 | Sr 38%, Cl 32%, Ge 30% |
| 136.3 | B2g | 0 | 1.39 | 9.73 | 0.75 | 0.0 | Sr 64%, Ge 36% |
| 137.7 | Ag | 315 | 637 | 18644 | 0.11 | 84.1 | Ge 84%; stretches Sr–Ge |
| 138.1 | B2g | 0 | 24.4 | 171 | 0.75 | 0.8 | Ge 59%, Sr 33%; stretches Sr–Ge |
| 141.6 | B3g | 0 | 18.3 | 128 | 0.75 | 0.5 | Cl 57%, Sr 29%; stretches Sr–Cl |
| 147.3 | B1g | 0 | 172 | 1202 | 0.75 | 4.8 | Ge 50%, Sr 37%; stretches Sr–Ge |
| 148.8 | Ag | 151 | 8.17 | 6843 | 0.00 | 27.0 | Sr 40%, Cl 33%, Ge 27%; stretches Sr–Ge |
| 153.4 | B2g | 0 | 1.73 | 12.1 | 0.75 | 0.0 | Cl 90%; stretches Sr–Cl |
| 153.8 | B3g | 0 | 16.3 | 114 | 0.75 | 0.4 | Ge 41%, Sr 40%, Cl 19%; stretches Sr–Ge |
| 159.4 | B1g | 0 | 1.63 | 11.4 | 0.75 | 0.0 | Sr 52%, Ge 41%; stretches Sr–Ge |
| 162.9 | B3g | 0 | 3.04 | 21.3 | 0.75 | 0.1 | Sr 38%, Cl 33%, Ge 29%; stretches Sr–Ge and Sr–Cl |
| 165.2 | B1g | 0 | 9.74 | 68.2 | 0.75 | 0.2 | Cl 87%; stretches Sr–Cl |
| 170.6 | Ag | 615 | 617 | 31975 | 0.06 | 100.0 | Cl 60%, Sr 32%; stretches Sr–Cl |
| 170.9 | B3g | 0 | 3.90 | 27.3 | 0.75 | 0.1 | Sr 54%, Cl 37%; stretches Sr–Cl |
| 171.2 | B2g | 0 | 47.9 | 335 | 0.75 | 1.0 | Sr 70%, Ge 20%; stretches Sr–Ge |
| 189.3 | B2g | 0 | 3.09 | 21.7 | 0.75 | 0.1 | Cl 84%; stretches Sr–Cl |
| 194.0 | Ag | 2.62 | 73.4 | 632 | 0.54 | 1.6 | Cl 91%; stretches Sr–Cl |
| 201.1 | B1g | 0 | 175 | 1228 | 0.75 | 2.9 | Cl 58%, Sr 34%; stretches Sr–Cl |

The Raman tensors are static ones, which hold for a laser well below the crystal's electronic transitions. On its k-mesh, r²SCAN+rVV10 gives 0.40 eV for both the gap and the smallest direct gap. The r²SCAN run for the field gives a gap of 0.43 eV on its own mesh. The laser's 2.33 eV is above every gap calculated here, so the crystal is likely to absorb the light and scatter it resonantly.

These gaps are only a guide to where absorption starts, since semilocal functionals tend to make gaps too small, a k-mesh can miss the band edges, and excitons are left out. The modes' frequencies and symmetries don't depend on the laser, but the strengths are those of scattering far from resonance, and a spectrum measured with this laser may have different ones.

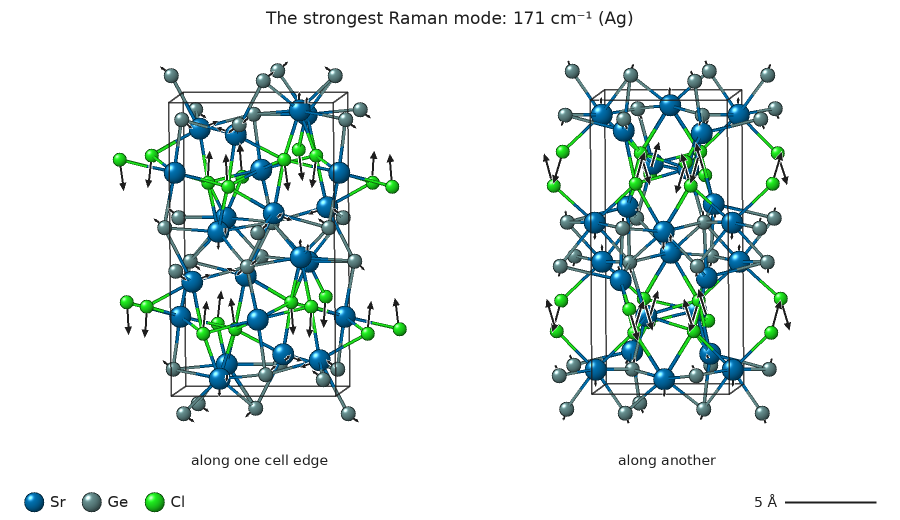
The strongest Raman mode of polymorph S1 of Sr5Ge2Cl2, at 171 cm⁻¹ (Ag). Its kinetic energy and motion: Cl 60%, Sr 32%; stretches Sr–Cl. The arrows give the atoms' displacements, much enlarged and seen along two edges of the cell. Those under 15% of the largest are left out.

With each line a Lorentzian of 6 cm⁻¹, an assumed width, the spectrum's peaks are as follows, in % of the tallest.

| cm⁻¹ | Height |
| --- | --- |
| 34 | 6.1 |
| 61 | 14.5 |
| 73 | 9.8 |
| 94 | 60.8 |
| 110 | 23.6 |
| 115 | 20.4 |
| 123 | 34.8 |
| 130 | 37.7 |
| 138 | 94.0 |
| 148 | 39.5 |
| 171 | 100.0 |
| 194 | 4.2 |
| 201 | 4.5 |

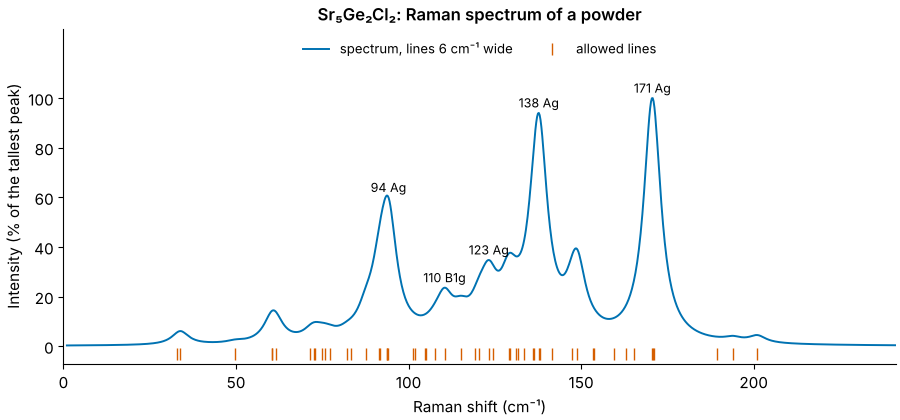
The Stokes Raman spectrum of a powder of polymorph S1 of Sr5Ge2Cl2, for a laser at 532 nm and 300 K, with resonance left out, with an assumed width of 6 cm⁻¹. The ticks mark every real line that symmetry allows.

## Error bars

Strong modes were repeated from a mesh of 5×4×3, which returned:

| cm⁻¹ | Symmetry | Q | At +Q | At −Q |
| --- | --- | --- | --- | --- |
| 170.6 | Ag | 0.6539 | 11.933043 9.867039 8.132440 0.000000 0.003356 0.000000 | 12.546882 10.064351 8.426914 0.000000 0.003638 0.000000 |
| 110.4 | B1g | 1.2070 | 12.228368 9.967071 8.281039 0.000122 0.003485 0.138261 | 12.226858 9.965989 8.281001 -0.000122 0.003484 -0.137714 |

Of its k-points, the first of these modes' main run printed:

```
solved inside a basis spanned on kpoints, on 10×10×6 k-points, which do not settle them: ε∞ is read to err by 1.9e-1, Z* by 1.1e-1 e
```

Of its k-points, its repeat printed:

```
solved inside a basis spanned on kpoints, on 14×12×8 k-points, taken by the longest dipole's decay: ε∞ is read to err by 9.7e-2, Z* by 1.0e-1 e
```

For the mode at 171 cm⁻¹ (Ag), the tensor above, which is averaged over the symmetry, has a summed square of 2255 Å⁴/amu. Times (8πQ/V)², with V = 1114.16 Å³, that is 0.4906 for the change in ε∞. The repeat gives 0.5024, which differs by 3%, rounded up. For the mode at 110 cm⁻¹ (B1g), the tensor above, which is averaged over the symmetry, has a summed square of 204.6 Å⁴/amu. Times (8πQ/V)², with V = 1114.16 Å³, that is 0.1517 for the change in ε∞. The repeat gives 0.1523, which differs by 1%, rounded up. The areas are uncertain by about as much.

The error bars are numerical, and rounded up. They leave out the functional's own error, which is usually the larger, and all effects of temperature.

```
Our DFT code, r²SCAN, ε∞ of a frozen mode: 36 atoms (Pcca at rest), 4×3×2 k-points, 500 eV, 4.0 min (median of 108 runs) on one NVIDIA H100 GPU; the unmoved cell's ε∞ took 14 s, but in a newer build
Our DFT code, r²SCAN, ε∞ of a frozen mode, from a finer mesh: 36 atoms (Pcca at rest), 5×4×3 k-points, 500 eV, 12.4 min (median of 4 runs) on one NVIDIA H100 GPU
```

## Limits

The polarisability is the static one. Widths are assumed, and overtones and longitudinal lines are left out.
